# The search for the structures of Y2Ti3Pb3H30

The nominal charges in Y2Ti3Pb3H30 are Y +3, Ti +4, Pb +4 and H -1. A search relaxed 37338 starts, in cells of up to 38 atoms, and found 4400 distinct states, numbered from the lowest. These energies come from a learned interatomic potential, not from DFT, and are for static structures at zero pressure. They are in meV per atom above the lowest state. A structure is given by its space group, its conventional cell in Å and degrees, and one atom of each site, with its Wyckoff position and fractional coordinates. Wave vectors and meshes refer to the primitive cell that was calculated, which isn't always the one printed. An atom's neighbours are those within 1.2 times the distance of its nearest, with each distance scaled by the two atoms' covalent radii, and any within the sum of those radii.

## The course of the search

Of the states, 28 lie within 5 meV/atom of the lowest, 58 within 10, 172 within 25, 967 within 50 and 2666 within 100. After the first search, 3 more lineages each began from starts of their own, and then all were merged. Before the merger the first search ended at +0.1 meV/atom, and the others at +16.1, +13.7 and +37.3. No start reached the lowest state directly: it came from changing or reordering another, so a lower state may well exist. Within 50 meV/atom of it, starts reached 965 states, 553 of them only once and 108 twice. By the Chao1 estimate about 1400 more in that range were missed.

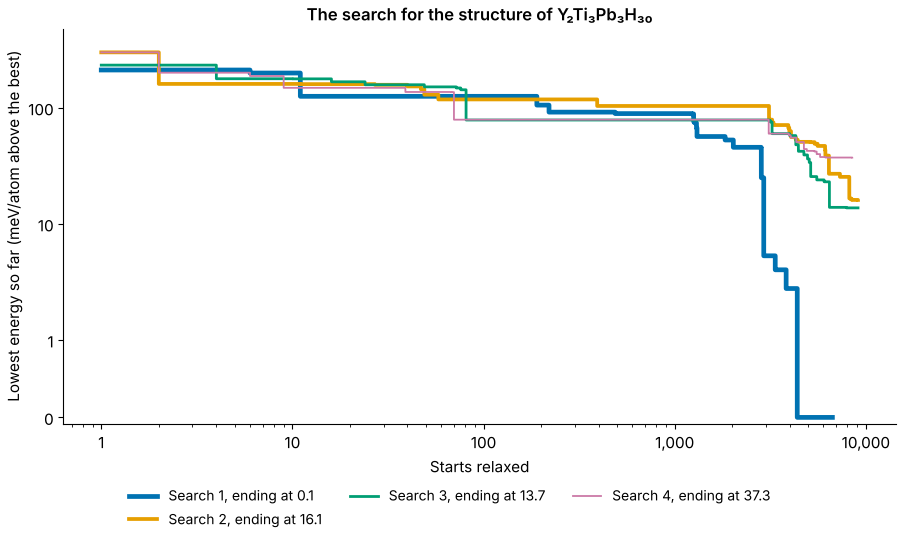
The lowest energy against the number of starts in 4 independent searches, which ended at 0.1, 16.1, 13.7 and 37.3 meV/atom above the lowest state. The curves use each state's final energy, so a curve can fall below the end that its search recorded. They were then merged, and 3,960 more starts, not shown, lowered it by 0.1 meV/atom. The energy axis is linear up to 1 meV/atom and logarithmic above.

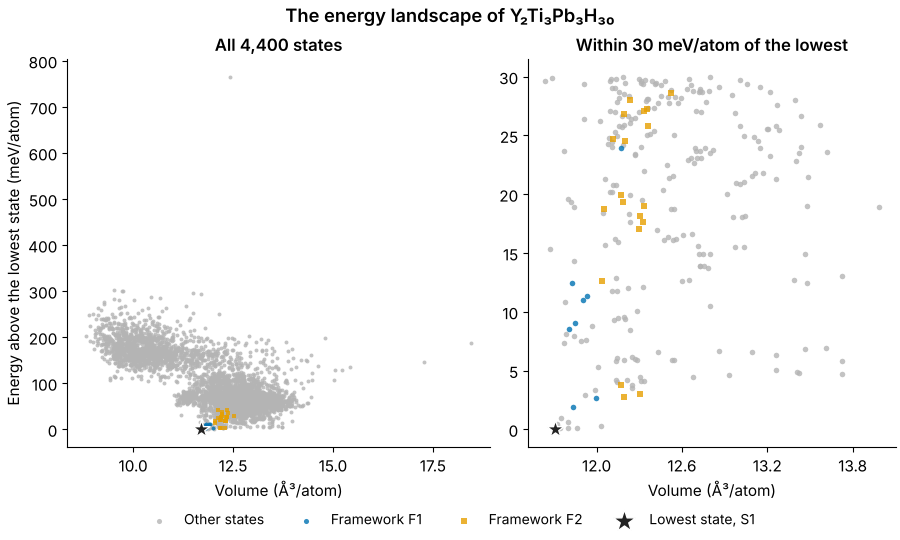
The energy and volume of the 4,400 states that the search relaxed fully, of which 263 lie within 30 meV/atom of the lowest. The lowest, S1, has space group P1 and 11.71 Å³/atom. Only the lower starts were followed to the end, so high states are under-counted. A framework's colour marks any state that loosely matches its geometry, in a cell of any size.

## The low-lying structures

S1, with 38 atoms in the cell that was calculated:
P1; a 3.257, b 3.343, c 40.910, α 88.5, β 87.9, γ 89.9
Y 0.804 0.079 0.832
Y 0.270 0.556 0.905
Ti 0.695 0.008 0.065
Ti 0.742 0.038 0.965
Ti 0.218 0.523 0.014
H 0.925 0.938 0.459
H 0.836 0.904 0.570
H 0.385 0.429 0.502
H 0.030 0.824 0.445
H 0.413 0.276 0.626
H 0.316 0.394 0.612
H 0.706 0.515 0.042
H 0.730 0.530 0.989
H 0.768 0.055 0.910
H 0.286 0.067 0.870
H 0.787 0.568 0.869
H 0.304 0.580 0.832
H 0.231 0.030 0.990
H 0.207 0.015 0.039
H 0.753 0.545 0.941
H 0.253 0.045 0.941
H 0.549 0.342 0.402
H 0.481 0.308 0.515
H 0.895 0.764 0.667
H 0.803 0.885 0.681
H 0.709 0.596 0.786
H 0.302 0.374 0.721
H 0.957 0.800 0.557
H 0.077 0.881 0.334
H 0.320 0.090 0.798
H 0.184 0.001 0.088
H 0.943 0.595 0.786
H 0.337 0.246 0.736
H 0.983 0.973 0.348
H 0.458 0.461 0.389
Pb 0.669 0.489 0.126
Pb 0.613 0.449 0.254
Pb 0.144 0.969 0.191
Y has 12 or 14 H at 2.13–2.56 Å; Ti has 6 to 9 H at 1.88–2.24 Å; Pb has 0 or 4 H at 2.81–2.82 Å; H–H contacts of 0.74–0.76 Å.
Volume 11.71 Å³/atom. Energy 0.0 meV/atom.
By those neighbours, the Y polyhedra share corners, edges and faces with one another and form sheets; the Ti polyhedra share corners and edges with one another and form sheets; the Pb polyhedra share corners and edges with one another and form isolated groups and sheets. All the bonds between cations and anions together form isolated groups and sheets.

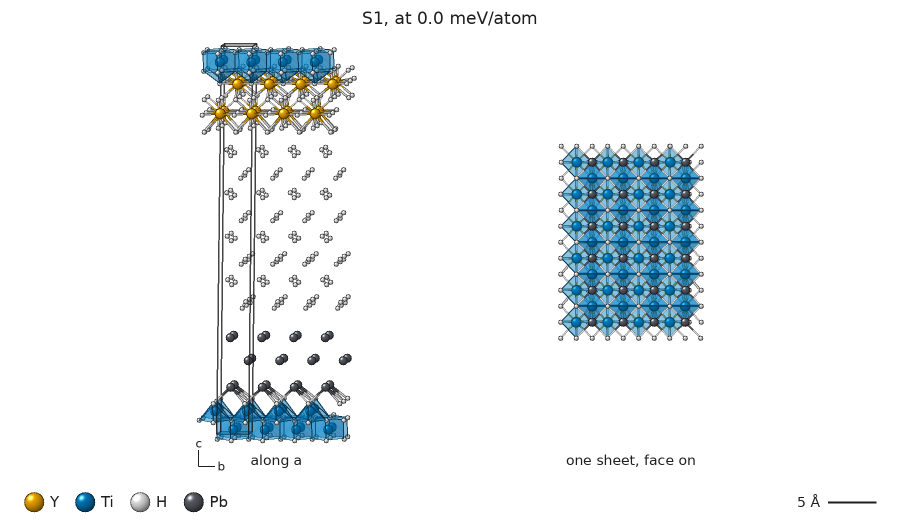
S1, at 0.0 meV/atom, seen along a (left) and as one sheet, face on (right), with its conventional cell outlined. Polyhedra are drawn round Ti.

S2, with 38 atoms in the cell that was calculated:
P1; a 3.258, b 3.344, c 40.997, α 90.7, β 92.2, γ 90.0
Y 0.744 0.135 0.169
Y 0.207 0.626 0.096
Ti 0.628 0.102 0.937
Ti 0.677 0.117 0.037
Ti 0.153 0.610 0.987
H 0.029 0.822 0.541
H 0.977 0.819 0.429
H 0.513 0.317 0.499
H 0.918 0.729 0.555
H 0.333 0.207 0.375
H 0.450 0.322 0.388
H 0.640 0.605 0.960
H 0.665 0.614 0.012
H 0.704 0.125 0.091
H 0.224 0.130 0.131
H 0.725 0.631 0.132
H 0.243 0.636 0.169
H 0.165 0.113 0.012
H 0.141 0.106 0.963
H 0.690 0.621 0.060
H 0.189 0.120 0.060
H 0.444 0.256 0.597
H 0.388 0.216 0.485
H 0.817 0.728 0.333
H 0.899 0.846 0.320
H 0.884 0.644 0.215
H 0.345 0.368 0.279
H 0.871 0.712 0.442
H 0.977 0.805 0.666
H 0.260 0.140 0.202
H 0.117 0.099 0.914
H 0.650 0.642 0.215
H 0.307 0.253 0.264
H 0.074 0.881 0.651
H 0.564 0.355 0.611
Pb 0.600 0.593 0.875
Pb 0.541 0.572 0.748
Pb 0.074 0.080 0.810
Y has 12 or 13 H at 2.13–2.56 Å (uncounted ones from 2.56); Ti has 6 to 9 H at 1.88–2.23 Å; Pb has 0 or 4 H at 2.81–2.82 Å; H–H contacts of 0.74–0.76 Å.
Volume 11.74 Å³/atom. Energy +0.1 meV/atom.
By those neighbours, the Y polyhedra share corners, edges and faces with one another and form sheets; the Ti polyhedra share corners and edges with one another and form sheets; the Pb polyhedra share corners and edges with one another and form isolated groups and sheets. All the bonds between cations and anions together form isolated groups and sheets.

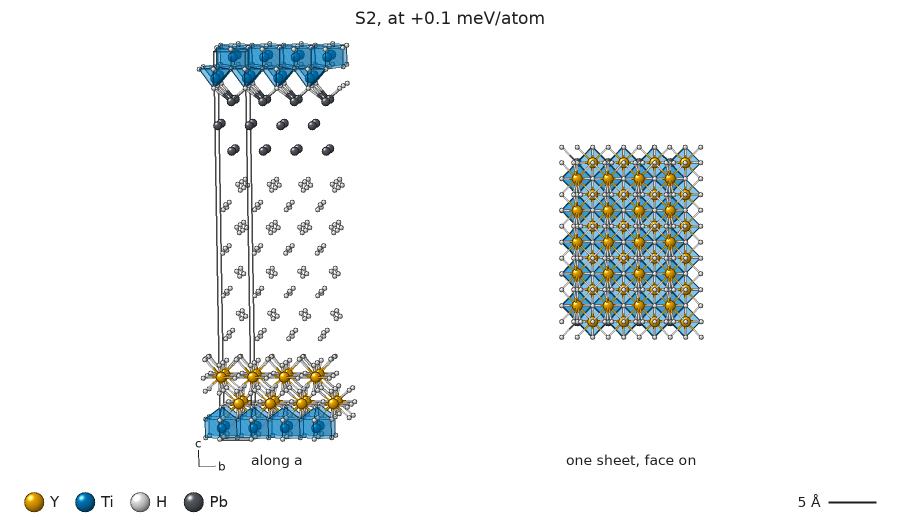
S2, at +0.1 meV/atom, seen along a (left) and as one sheet, face on (right), with its conventional cell outlined. Polyhedra are drawn round Ti.

S3, with 38 atoms in the cell that was calculated:
P1; a 3.257, b 3.343, c 41.194, α 88.1, β 89.9, γ 90.0
Y 0.381 0.023 0.834
Y 0.880 0.493 0.907
Ti 0.376 0.929 0.065
Ti 0.379 0.969 0.966
Ti 0.878 0.449 0.015
H 0.251 0.899 0.460
H 0.263 0.868 0.571
H 0.752 0.392 0.502
H 0.365 0.796 0.447
H 0.891 0.238 0.627
H 0.780 0.357 0.614
H 0.377 0.438 0.043
H 0.378 0.459 0.991
H 0.379 0.991 0.912
H 0.880 0.007 0.872
H 0.380 0.508 0.871
H 0.881 0.523 0.835
H 0.878 0.959 0.991
H 0.877 0.940 0.039
H 0.379 0.479 0.943
H 0.879 0.979 0.942
H 0.861 0.307 0.405
H 0.866 0.279 0.515
H 0.397 0.723 0.670
H 0.305 0.836 0.683
H 0.498 0.542 0.789
H 0.832 0.321 0.724
H 0.378 0.764 0.558
H 0.354 0.829 0.337
H 0.881 0.037 0.801
H 0.876 0.920 0.088
H 0.264 0.544 0.789
H 0.870 0.197 0.739
H 0.250 0.924 0.351
H 0.748 0.418 0.392
Pb 0.370 0.406 0.126
Pb 0.366 0.360 0.253
Pb 0.865 0.889 0.191
Y has 12 or 14 H at 2.13–2.55 Å; Ti has 6 to 9 H at 1.88–2.24 Å; Pb has 0 or 4 H at 2.80–2.83 Å; H–H contacts of 0.74–0.76 Å.
Volume 11.80 Å³/atom. Energy +0.1 meV/atom.
By those neighbours, the Y polyhedra share corners, edges and faces with one another and form sheets; the Ti polyhedra share corners and edges with one another and form sheets; the Pb polyhedra share corners and edges with one another and form isolated groups and sheets. All the bonds between cations and anions together form isolated groups and sheets.

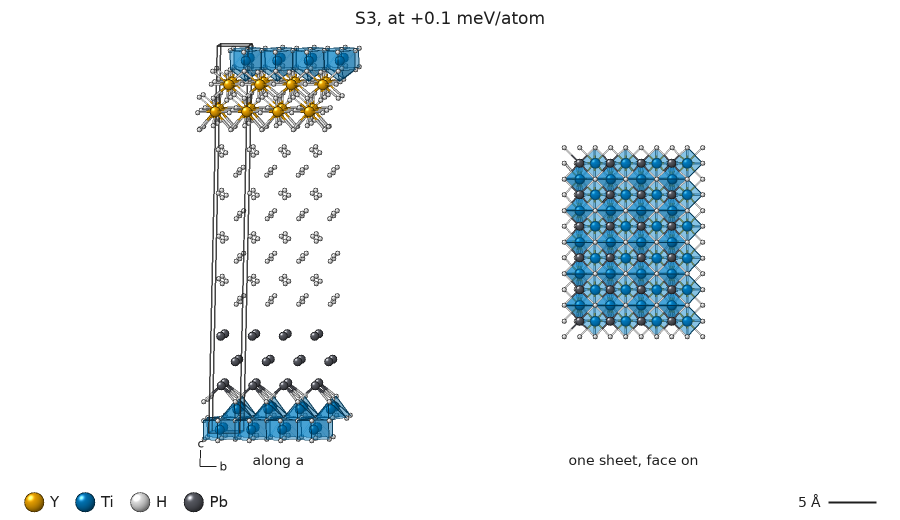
S3, at +0.1 meV/atom, seen along a (left) and as one sheet, face on (right), with its conventional cell outlined. Polyhedra are drawn round Ti.

S4, with 38 atoms in the cell that was calculated:
P1; a 3.258, b 3.343, c 41.408, α 88.7, β 89.3, γ 90.0
Y 0.394 0.028 0.834
Y 0.882 0.509 0.905
Ti 0.355 0.966 0.063
Ti 0.372 0.993 0.965
Ti 0.864 0.480 0.013
H 0.226 0.910 0.458
H 0.253 0.872 0.572
H 0.724 0.392 0.502
H 0.339 0.801 0.445
H 0.890 0.240 0.629
H 0.781 0.359 0.616
H 0.359 0.472 0.041
H 0.368 0.486 0.989
H 0.381 0.007 0.910
H 0.887 0.018 0.871
H 0.388 0.518 0.870
H 0.894 0.528 0.834
H 0.868 0.986 0.989
H 0.860 0.973 0.037
H 0.376 0.499 0.941
H 0.876 0.999 0.941
H 0.856 0.317 0.402
H 0.834 0.276 0.515
H 0.410 0.723 0.671
H 0.328 0.845 0.685
H 0.518 0.542 0.788
H 0.867 0.335 0.725
H 0.360 0.758 0.559
H 0.369 0.836 0.333
H 0.899 0.037 0.800
H 0.852 0.960 0.086
H 0.284 0.542 0.788
H 0.895 0.199 0.739
H 0.266 0.936 0.347
H 0.749 0.433 0.389
Pb 0.287 0.450 0.124
Pb 0.241 0.413 0.250
Pb 0.744 0.930 0.189
Y has 12 or 14 H at 2.13–2.55 Å; Ti has 6 to 9 H at 1.88–2.24 Å; Pb has 0 or 4 H at 2.71–2.93 Å; H–H contacts of 0.74–0.76 Å.
Volume 11.87 Å³/atom. Energy +0.1 meV/atom.
By those neighbours, the Y polyhedra share corners, edges and faces with one another and form sheets; the Ti polyhedra share corners and edges with one another and form sheets; the Pb polyhedra share corners and edges with one another and form isolated groups and sheets. All the bonds between cations and anions together form isolated groups and sheets.

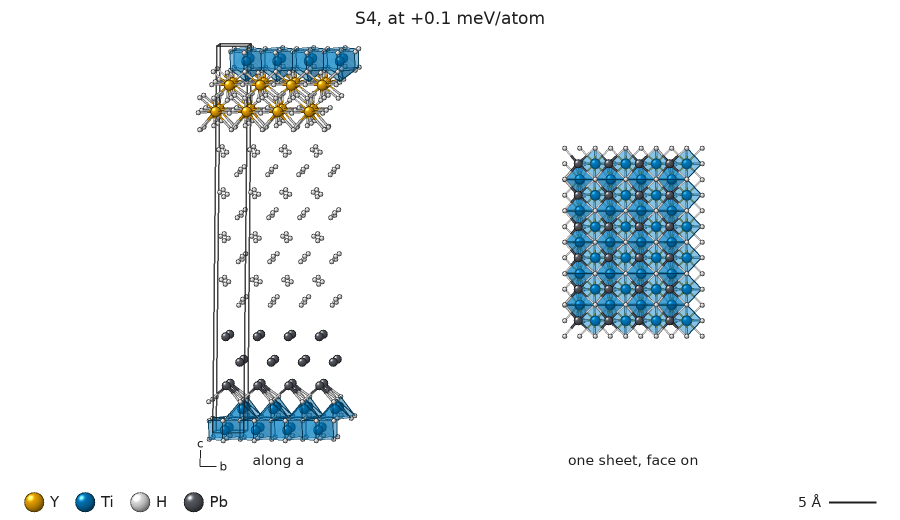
S4, at +0.1 meV/atom, seen along a (left) and as one sheet, face on (right), with its conventional cell outlined. Polyhedra are drawn round Ti.

S5, with 38 atoms in the cell that was calculated:
P1; a 3.257, b 3.342, c 42.006, α 91.4, β 90.2, γ 90.0
Y 0.246 0.909 0.833
Y 0.749 0.431 0.904
Ti 0.255 0.979 0.060
Ti 0.251 0.948 0.962
Ti 0.753 0.463 0.011
H 0.115 0.101 0.456
H 0.221 0.138 0.571
H 0.651 0.618 0.501
H 0.998 0.213 0.444
H 0.666 0.733 0.629
H 0.780 0.607 0.617
H 0.256 0.472 0.038
H 0.252 0.456 0.987
H 0.249 0.932 0.909
H 0.747 0.921 0.870
H 0.247 0.420 0.869
H 0.745 0.409 0.833
H 0.753 0.956 0.987
H 0.754 0.971 0.034
H 0.251 0.441 0.940
H 0.750 0.941 0.939
H 0.471 0.695 0.400
H 0.540 0.742 0.513
H 0.223 0.235 0.673
H 0.327 0.127 0.686
H 0.361 0.394 0.788
H 0.819 0.633 0.726
H 0.098 0.253 0.559
H 0.732 0.141 0.323
H 0.744 0.899 0.801
H 0.756 0.985 0.082
H 0.127 0.394 0.788
H 0.761 0.754 0.740
H 0.621 0.033 0.336
H 0.585 0.561 0.389
Pb 0.193 0.497 0.120
Pb 0.182 0.536 0.244
Pb 0.669 0.015 0.183
Y has 12 or 14 H at 2.13–2.55 Å; Ti has 6 to 9 H at 1.88–2.25 Å; Pb has 0 or 4 H at 2.70–2.94 Å; H–H contacts of 0.74–0.76 Å.
Volume 12.03 Å³/atom. Energy +0.3 meV/atom.
By those neighbours, the Y polyhedra share corners, edges and faces with one another and form sheets; the Ti polyhedra share corners and edges with one another and form sheets; the Pb polyhedra share corners and edges with one another and form isolated groups and sheets. All the bonds between cations and anions together form isolated groups and sheets.

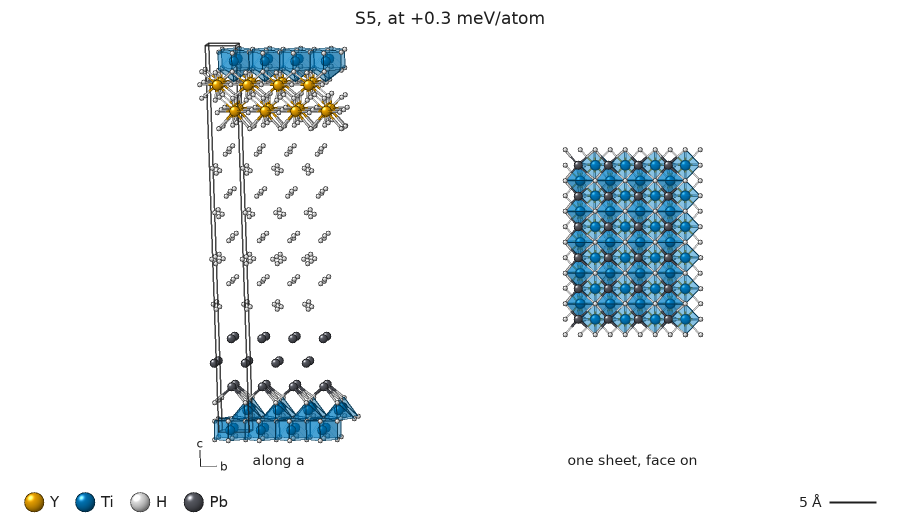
S5, at +0.3 meV/atom, seen along a (left) and as one sheet, face on (right), with its conventional cell outlined. Polyhedra are drawn round Ti.

S6, with 38 atoms in the cell that was calculated:
P1; a 3.259, b 3.347, c 40.880, α 88.0, β 88.1, γ 89.7
Y 0.402 0.116 0.836
Y 0.872 0.585 0.909
Ti 0.304 0.016 0.069
Ti 0.348 0.059 0.969
Ti 0.828 0.538 0.019
H 0.298 0.912 0.451
H 0.205 0.870 0.557
H 0.782 0.407 0.490
H 0.413 0.804 0.438
H 0.783 0.264 0.611
H 0.681 0.377 0.598
H 0.316 0.526 0.046
H 0.338 0.549 0.994
H 0.371 0.083 0.914
H 0.886 0.099 0.874
H 0.387 0.599 0.873
H 0.902 0.616 0.836
H 0.838 0.049 0.994
H 0.815 0.028 0.043
H 0.357 0.570 0.946
H 0.858 0.070 0.945
H 0.953 0.302 0.398
H 0.875 0.281 0.504
H 0.231 0.767 0.656
H 0.146 0.892 0.669
H 0.313 0.634 0.789
H 0.686 0.321 0.720
H 0.336 0.762 0.545
H 0.520 0.840 0.334
H 0.917 0.129 0.803
H 0.795 0.007 0.092
H 0.546 0.637 0.790
H 0.807 0.202 0.732
H 0.396 0.891 0.348
H 0.836 0.407 0.385
Pb 0.220 0.489 0.130
Pb 0.153 0.426 0.257
Pb 0.673 0.950 0.195
Y has 10 or 12 H at 2.13–2.36 Å; Ti has 6 to 9 H at 1.88–2.24 Å; Pb has 0 or 4 H at 2.71–2.93 Å; H–H contacts of 0.74–0.76 Å.
Volume 11.72 Å³/atom. Energy +0.5 meV/atom.
By those neighbours, the Y polyhedra share corners, edges and faces with one another and form sheets; the Ti polyhedra share corners and edges with one another and form sheets; the Pb polyhedra share corners and edges with one another and form isolated groups and sheets. All the bonds between cations and anions together form isolated groups and sheets.

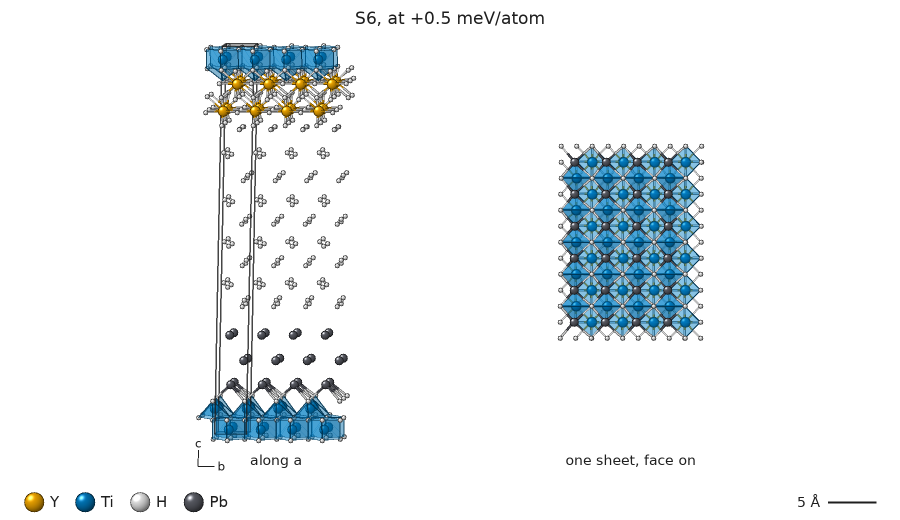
S6, at +0.5 meV/atom, seen along a (left) and as one sheet, face on (right), with its conventional cell outlined. Polyhedra are drawn round Ti.

S7, with 38 atoms in the cell that was calculated:
P1; a 3.257, b 3.342, c 41.196, α 89.0, β 89.8, γ 89.9
Y 0.584 0.994 0.166
Y 0.087 0.508 0.094
Ti 0.603 0.038 0.935
Ti 0.592 0.019 0.034
Ti 0.098 0.528 0.985
H 0.768 0.359 0.549
H 0.655 0.464 0.444
H 0.228 0.892 0.510
H 0.685 0.238 0.562
H 0.966 0.948 0.387
H 0.110 0.038 0.398
H 0.600 0.533 0.958
H 0.597 0.524 0.010
H 0.588 0.009 0.089
H 0.086 0.001 0.128
H 0.585 0.501 0.130
H 0.083 0.494 0.166
H 0.095 0.022 0.010
H 0.101 0.033 0.961
H 0.590 0.515 0.058
H 0.090 0.016 0.058
H 0.185 0.710 0.603
H 0.103 0.808 0.497
H 0.479 0.439 0.340
H 0.616 0.549 0.328
H 0.466 0.490 0.212
H 0.122 0.997 0.281
H 0.546 0.346 0.457
H 0.742 0.184 0.667
H 0.082 0.987 0.199
H 0.104 0.045 0.912
H 0.700 0.488 0.213
H 0.985 0.915 0.268
H 0.780 0.291 0.652
H 0.303 0.840 0.614
Pb 0.546 0.555 0.874
Pb 0.521 0.606 0.747
Pb 0.012 0.098 0.809
Y has 11 or 12 H at 2.13–2.55 Å (uncounted ones from 2.56); Ti has 6 to 9 H at 1.88–2.24 Å; Pb has 0 or 4 H at 2.71–2.94 Å; H–H contacts of 0.74–0.76 Å.
Volume 11.80 Å³/atom. Energy +0.6 meV/atom.
By those neighbours, the Y polyhedra share corners, edges and faces with one another and form sheets; the Ti polyhedra share corners and edges with one another and form sheets; the Pb polyhedra share corners and edges with one another and form isolated groups and sheets. All the bonds between cations and anions together form isolated groups and sheets.

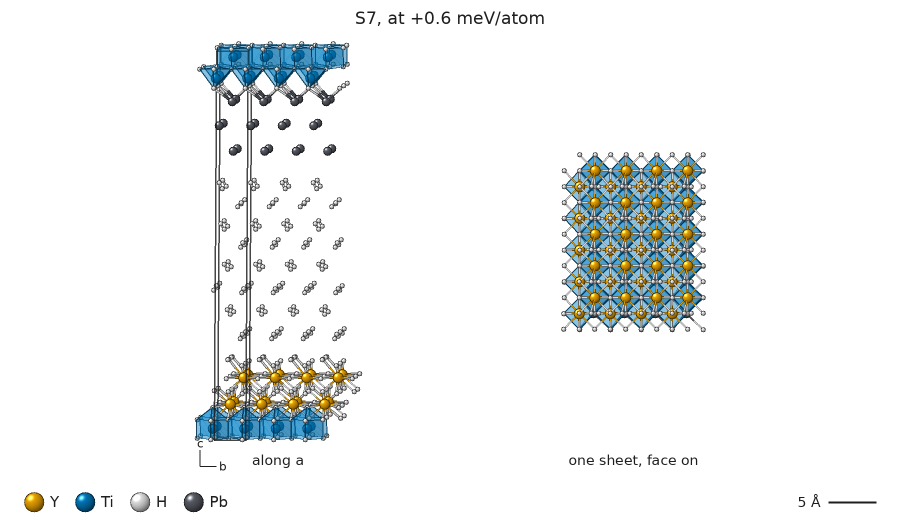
S7, at +0.6 meV/atom, seen along a (left) and as one sheet, face on (right), with its conventional cell outlined. Polyhedra are drawn round Ti.

S8, with 38 atoms in the cell that was calculated:
P1; a 3.263, b 3.349, c 40.910, α 92.2, β 92.1, γ 90.1
Y 0.370 0.953 0.835
Y 0.902 0.488 0.908
Ti 0.470 0.051 0.067
Ti 0.431 0.014 0.968
Ti 0.950 0.531 0.017
H 0.205 0.322 0.451
H 0.351 0.496 0.557
H 0.784 0.889 0.497
H 0.276 0.160 0.440
H 0.953 0.854 0.615
H 0.919 0.003 0.602
H 0.462 0.540 0.045
H 0.439 0.524 0.992
H 0.408 0.986 0.913
H 0.886 0.972 0.873
H 0.387 0.469 0.872
H 0.870 0.451 0.835
H 0.941 0.021 0.993
H 0.960 0.041 0.041
H 0.422 0.503 0.944
H 0.921 0.007 0.944
H 0.654 0.780 0.382
H 0.869 0.727 0.507
H 0.479 0.443 0.663
H 0.478 0.633 0.674
H 0.231 0.424 0.789
H 0.911 0.099 0.721
H 0.423 0.317 0.547
H 0.236 0.102 0.330
H 0.855 0.934 0.802
H 0.981 0.064 0.090
H 0.466 0.434 0.789
H 0.002 0.937 0.731
H 0.173 0.247 0.343
H 0.691 0.620 0.394
Pb 0.624 0.574 0.128
Pb 0.695 0.620 0.255
Pb 0.181 0.068 0.194
Y has 12 H at 2.13–2.56 Å (uncounted ones from 2.57); Ti has 6 to 9 H at 1.88–2.25 Å; Pb has 0 or 4 H at 2.58–3.08 Å; H–H contacts of 0.74–0.77 Å.
Volume 11.75 Å³/atom. Energy +1.0 meV/atom.
By those neighbours, the Y polyhedra share corners, edges and faces with one another and form sheets; the Ti polyhedra share corners and edges with one another and form sheets; the Pb polyhedra share corners and edges with one another and form isolated groups and sheets. All the bonds between cations and anions together form isolated groups and sheets.

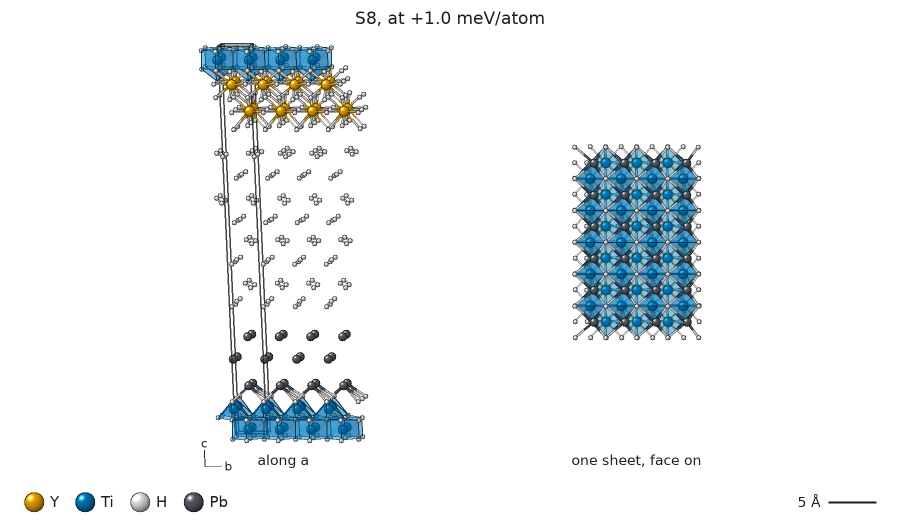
S8, at +1.0 meV/atom, seen along a (left) and as one sheet, face on (right), with its conventional cell outlined. Polyhedra are drawn round Ti.

S9, with 38 atoms in the cell that was calculated:
P1; a 3.260, b 3.311, c 41.727, α 92.0, β 92.1, γ 90.0
Y 0.674 0.931 0.810
Y 0.206 0.462 0.880
Ti 0.257 0.510 0.988
Ti 0.733 0.988 0.937
Ti 0.781 0.033 0.040
H 0.403 0.212 0.438
H 0.445 0.267 0.547
H 0.911 0.738 0.480
H 0.510 0.315 0.425
H 0.077 0.900 0.604
H 0.973 0.772 0.591
H 0.791 0.543 0.062
H 0.769 0.521 0.013
H 0.222 0.977 0.913
H 0.691 0.447 0.846
H 0.191 0.948 0.847
H 0.175 0.432 0.811
H 0.268 0.021 0.013
H 0.291 0.043 0.062
H 0.745 0.499 0.963
H 0.245 0.999 0.963
H 0.995 0.789 0.383
H 0.026 0.859 0.493
H 0.586 0.388 0.647
H 0.505 0.273 0.660
H 0.536 0.412 0.765
H 0.024 0.768 0.701
H 0.542 0.385 0.535
H 0.460 0.232 0.316
H 0.159 0.916 0.777
H 0.722 0.477 0.914
H 0.770 0.410 0.765
H 0.097 0.850 0.717
H 0.366 0.160 0.331
H 0.874 0.680 0.370
Pb 0.353 0.110 0.181
Pb 0.819 0.580 0.114
Pb 0.881 0.637 0.241
Y has 8 or 14 H at 2.13–2.54 Å; Ti has 8 H at 1.88–1.98 Å; Pb has 0 or 1 H at 2.17 Å; H–H contacts of 0.74–0.76 Å.
Volume 11.83 Å³/atom. Energy +1.9 meV/atom.
By those neighbours, the Y polyhedra share corners, edges and faces with one another and form sheets; the Ti polyhedra share edges with one another and form sheets; no two Pb share an anion. All the bonds between cations and anions together form isolated groups and sheets.

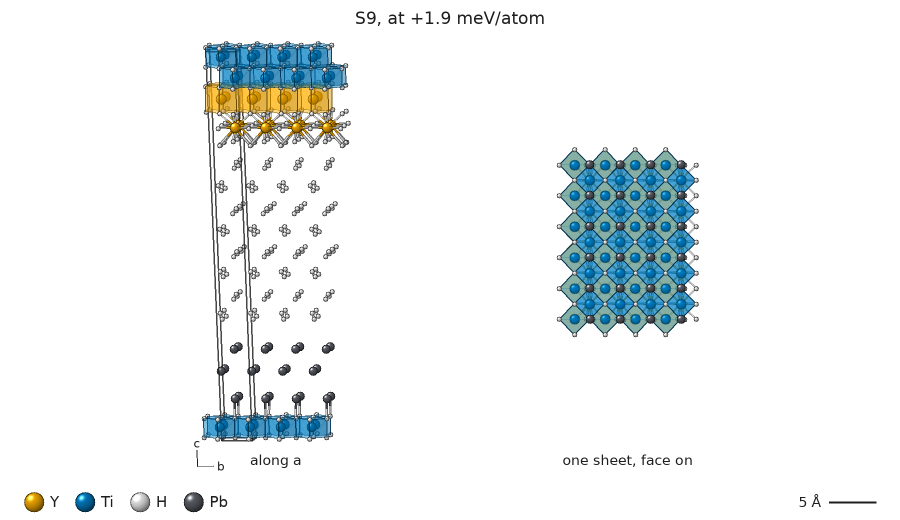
S9, at +1.9 meV/atom, seen along a (left) and as one sheet, face on (right), with its conventional cell outlined. Polyhedra are drawn round Y and Ti where four to nine neighbours enclose it.

S10, with 38 atoms in the cell that was calculated:
P1; a 3.270, b 3.299, c 42.267, α 88.6, β 89.8, γ 89.8
Y 0.686 0.275 0.184
Y 0.190 0.797 0.115
Ti 0.198 0.832 0.008
Ti 0.693 0.316 0.058
Ti 0.703 0.347 0.957
H 0.710 0.799 0.570
H 0.662 0.836 0.458
H 0.200 0.313 0.527
H 0.596 0.690 0.582
H 0.976 0.346 0.401
H 0.121 0.312 0.415
H 0.203 0.343 0.935
H 0.200 0.341 0.983
H 0.692 0.808 0.082
H 0.188 0.287 0.147
H 0.688 0.787 0.149
H 0.187 0.775 0.183
H 0.699 0.839 0.984
H 0.704 0.854 0.935
H 0.195 0.325 0.033
H 0.696 0.824 0.033
H 0.125 0.195 0.621
H 0.062 0.233 0.514
H 0.455 0.844 0.357
H 0.579 0.759 0.344
H 0.803 0.754 0.228
H 0.061 0.223 0.299
H 0.526 0.764 0.471
H 0.635 0.708 0.685
H 0.185 0.265 0.216
H 0.192 0.308 0.082
H 0.570 0.765 0.229
H 0.958 0.314 0.284
H 0.723 0.791 0.670
H 0.224 0.286 0.635
Pb 0.689 0.970 0.818
Pb 0.189 0.434 0.884
Pb 0.190 0.482 0.759
Y has 8 or 14 H at 2.14–2.55 Å; Ti has 8 H at 1.88–1.99 Å; Pb has 0 or 1 H at 2.18 Å; H–H contacts of 0.74–0.77 Å.
Volume 12.00 Å³/atom. Energy +2.7 meV/atom.
By those neighbours, the Y polyhedra share corners, edges and faces with one another and form sheets; the Ti polyhedra share edges with one another and form sheets; no two Pb share an anion. All the bonds between cations and anions together form isolated groups and sheets.

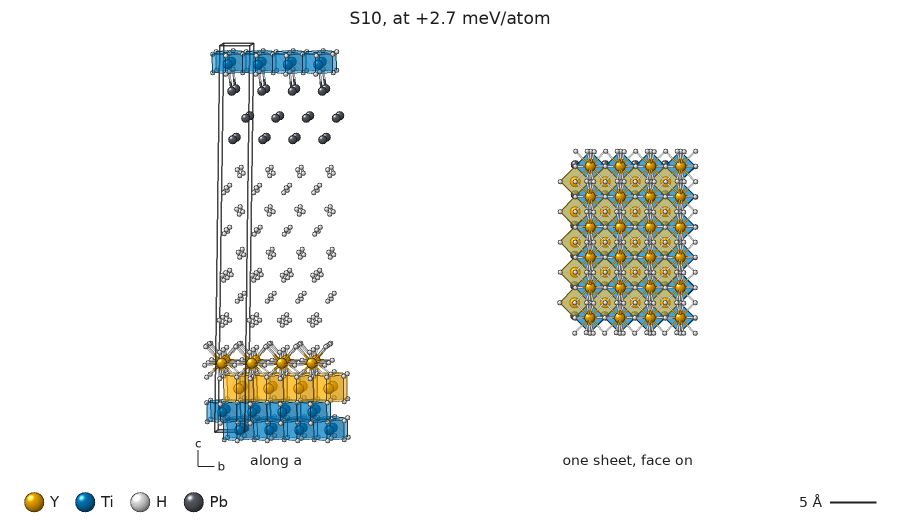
S10, at +2.7 meV/atom, seen along a (left) and as one sheet, face on (right), with its conventional cell outlined. Polyhedra are drawn round Y and Ti where four to nine neighbours enclose it.

S11, with 38 atoms in the cell that was calculated:
P1; a 3.306, b 3.326, c 42.164, α 90.0, β 92.0, γ 90.0
Y 0.008 0.629 0.112
Y 0.433 0.128 0.945
Ti 0.908 0.628 0.888
Ti 0.959 0.629 0.004
Ti 0.482 0.129 0.054
H 0.668 0.676 0.582
H 0.612 0.686 0.474
H 0.142 0.175 0.541
H 0.786 0.774 0.595
H 0.194 0.306 0.418
H 0.088 0.201 0.431
H 0.417 0.628 0.908
H 0.948 0.128 0.978
H 0.991 0.129 0.075
H 0.521 0.629 0.141
H 0.504 0.129 0.103
H 0.491 0.629 0.075
H 0.448 0.629 0.978
H 0.929 0.628 0.937
H 0.970 0.129 0.028
H 0.470 0.629 0.028
H 0.307 0.253 0.635
H 0.249 0.285 0.529
H 0.673 0.802 0.375
H 0.564 0.688 0.362
H 0.552 0.664 0.254
H 0.047 0.162 0.321
H 0.734 0.797 0.487
H 0.831 0.709 0.701
H 0.023 0.129 0.144
H 0.916 0.128 0.908
H 0.612 0.734 0.270
H 0.143 0.261 0.307
H 0.739 0.647 0.686
H 0.205 0.159 0.649
Pb 0.387 0.128 0.843
Pb 0.037 0.128 0.191
Pb 0.355 0.131 0.771
Y has 12 H at 2.06–2.38 Å; Ti has 5 to 9 H at 1.85–2.06 Å; Pb has 0 or 1 H at 1.97 Å; H–H contacts of 0.74–0.75 Å.
Volume 12.19 Å³/atom. Energy +2.8 meV/atom.
By those neighbours, the Y polyhedra share corners and faces with one another and form sheets; the Ti polyhedra share corners and edges with one another and form sheets; no two Pb share an anion. All the bonds between cations and anions together form isolated groups and sheets.

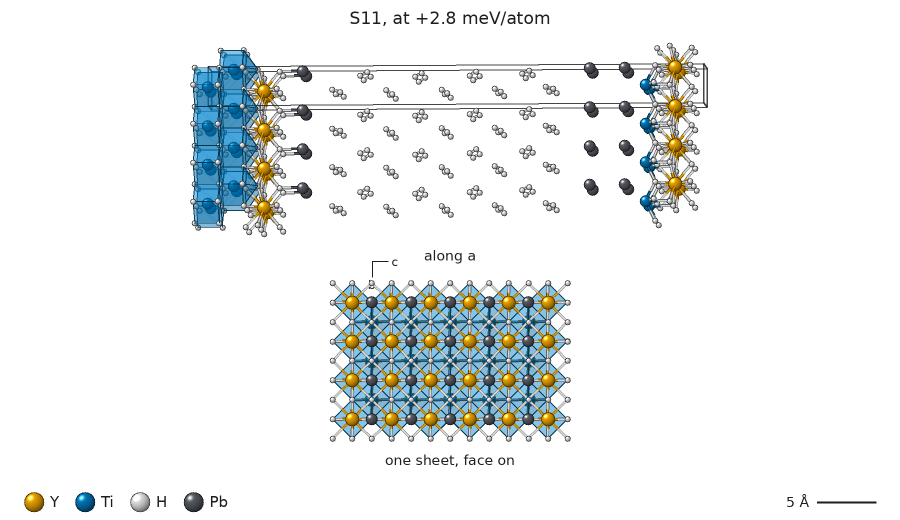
S11, at +2.8 meV/atom, seen along a (above) and as one sheet, face on (below), with its conventional cell outlined. Polyhedra are drawn round Ti where four to nine neighbours enclose it.

S12, with 38 atoms in the cell that was calculated:
P1; a 3.253, b 3.355, c 41.544, α 88.2, β 87.9, γ 89.7
Y 0.406 0.100 0.839
Y 0.871 0.573 0.911
Ti 0.304 0.001 0.068
Ti 0.347 0.049 0.970
Ti 0.827 0.524 0.019
H 0.406 0.869 0.451
H 0.267 0.871 0.559
H 0.784 0.360 0.495
H 0.480 0.786 0.436
H 0.891 0.254 0.616
H 0.785 0.416 0.606
H 0.315 0.511 0.046
H 0.338 0.539 0.994
H 0.369 0.066 0.916
H 0.887 0.087 0.877
H 0.389 0.588 0.876
H 0.918 0.597 0.839
H 0.837 0.037 0.994
H 0.816 0.012 0.042
H 0.355 0.556 0.947
H 0.857 0.056 0.946
H 0.969 0.296 0.398
H 0.896 0.294 0.509
H 0.422 0.716 0.658
H 0.261 0.814 0.668
H 0.391 0.657 0.786
H 0.828 0.283 0.716
H 0.430 0.780 0.548
H 0.530 0.828 0.333
H 0.921 0.111 0.807
H 0.793 0.993 0.091
H 0.595 0.550 0.786
H 0.011 0.193 0.724
H 0.399 0.925 0.345
H 0.910 0.417 0.383
Pb 0.157 0.476 0.128
Pb 0.035 0.441 0.254
Pb 0.548 0.963 0.193
Y has 10 or 12 H at 2.11–2.37 Å; Ti has 6 to 9 H at 1.88–2.23 Å; Pb has 0 or 4 H at 2.60–3.05 Å; H–H contacts of 0.74–0.75 Å.
Volume 11.92 Å³/atom. Energy +2.9 meV/atom.
By those neighbours, the Y polyhedra share corners, edges and faces with one another and form sheets; the Ti polyhedra share corners and edges with one another and form sheets; the Pb polyhedra share corners and edges with one another and form isolated groups and sheets. All the bonds between cations and anions together form isolated groups and sheets.

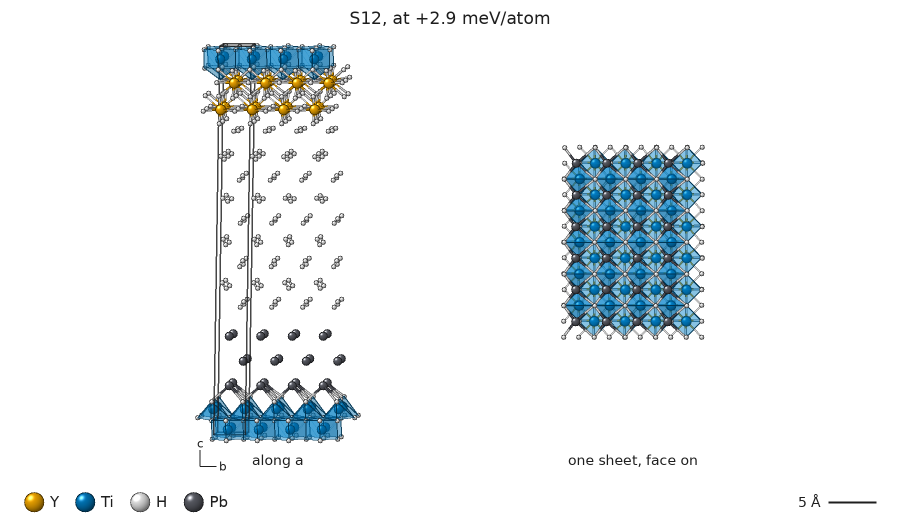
S12, at +2.9 meV/atom, seen along a (left) and as one sheet, face on (right), with its conventional cell outlined. Polyhedra are drawn round Ti.

S13, with 38 atoms in the cell that was calculated:
P1; a 3.306, b 3.325, c 42.593, α 91.4, β 92.1, γ 90.1
Y 0.227 0.032 0.885
Y 0.805 0.586 0.051
Ti 0.332 0.104 0.107
Ti 0.278 0.067 0.992
Ti 0.754 0.551 0.943
H 0.607 0.853 0.424
H 0.656 0.877 0.532
H 0.126 0.359 0.466
H 0.483 0.746 0.412
H 0.063 0.285 0.585
H 0.171 0.390 0.573
H 0.323 0.598 0.088
H 0.790 0.075 0.018
H 0.244 0.544 0.922
H 0.212 0.522 0.854
H 0.731 0.535 0.895
H 0.744 0.044 0.922
H 0.290 0.575 0.018
H 0.309 0.088 0.059
H 0.767 0.059 0.968
H 0.266 0.559 0.969
H 0.960 0.251 0.369
H 0.017 0.257 0.478
H 0.579 0.809 0.627
H 0.687 0.929 0.639
H 0.674 0.964 0.745
H 0.190 0.454 0.679
H 0.540 0.763 0.519
H 0.426 0.147 0.293
H 0.714 0.024 0.857
H 0.823 0.098 0.088
H 0.626 0.888 0.729
H 0.104 0.359 0.693
H 0.525 0.095 0.308
H 0.065 0.358 0.357
Pb 0.854 0.618 0.152
Pb 0.195 0.510 0.808
Pb 0.889 0.637 0.223
Y has 12 H at 2.06–2.38 Å; Ti has 5 to 9 H at 1.85–2.06 Å; Pb has 0 or 1 H at 1.97 Å; H–H contacts of 0.74–0.75 Å.
Volume 12.31 Å³/atom. Energy +3.0 meV/atom.
By those neighbours, the Y polyhedra share corners and faces with one another and form sheets; the Ti polyhedra share corners and edges with one another and form sheets; no two Pb share an anion. All the bonds between cations and anions together form isolated groups and sheets.

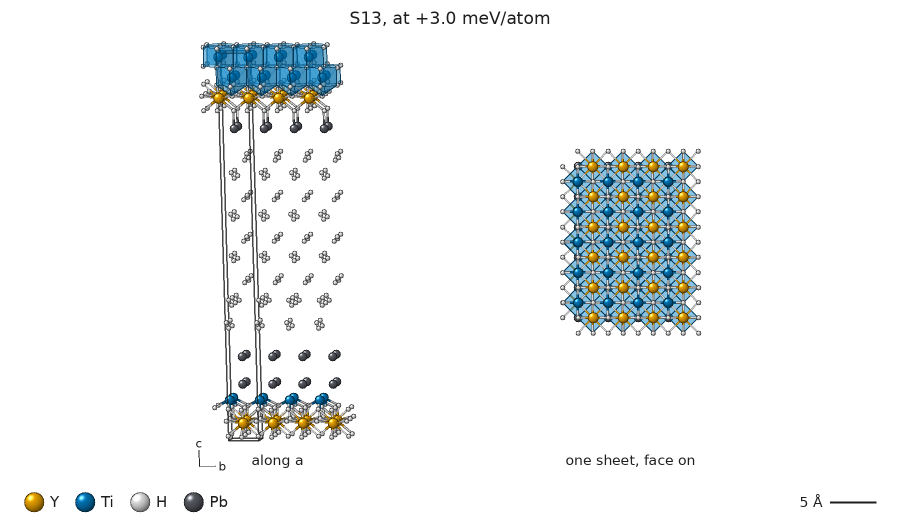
S13, at +3.0 meV/atom, seen along a (left) and as one sheet, face on (right), with its conventional cell outlined. Polyhedra are drawn round Ti where four to nine neighbours enclose it.

S14, with 38 atoms in the cell that was calculated:
P1; a 3.247, b 3.353, c 41.876, α 87.8, β 90.0, γ 89.9
Y 0.310 0.103 0.842
Y 0.809 0.567 0.912
Ti 0.309 0.999 0.068
Ti 0.310 0.042 0.971
Ti 0.808 0.520 0.019
H 0.260 0.879 0.452
H 0.173 0.834 0.561
H 0.718 0.340 0.495
H 0.396 0.767 0.441
H 0.802 0.293 0.617
H 0.664 0.341 0.603
H 0.308 0.508 0.046
H 0.310 0.532 0.995
H 0.306 0.063 0.917
H 0.808 0.084 0.879
H 0.309 0.585 0.877
H 0.812 0.608 0.841
H 0.809 0.031 0.995
H 0.809 0.009 0.043
H 0.313 0.551 0.948
H 0.808 0.049 0.947
H 0.951 0.280 0.395
H 0.830 0.254 0.510
H 0.294 0.695 0.658
H 0.157 0.764 0.671
H 0.269 0.682 0.782
H 0.725 0.270 0.712
H 0.310 0.791 0.547
H 0.463 0.845 0.333
H 0.811 0.126 0.809
H 0.808 0.979 0.091
H 0.475 0.576 0.784
H 0.860 0.180 0.725
H 0.312 0.905 0.346
H 0.837 0.366 0.381
Pb 0.274 0.476 0.128
Pb 0.263 0.393 0.252
Pb 0.753 0.930 0.192
Y has 10 or 12 H at 2.11–2.35 Å; Ti has 6 to 9 H at 1.88–2.24 Å; Pb has 0 or 4 H at 2.71–2.90 Å; H–H contacts of 0.74–0.76 Å.
Volume 11.99 Å³/atom. Energy +3.3 meV/atom.

S15, with 38 atoms in the cell that was calculated:
P1; a 3.238, b 3.344, c 43.030, α 91.9, β 91.1, γ 90.2
Y 0.380 0.032 0.152
Y 0.864 0.503 0.083
Ti 0.330 0.939 0.931
Ti 0.351 0.979 0.026
Ti 0.841 0.459 0.979
H 0.310 0.649 0.547
H 0.219 0.570 0.439
H 0.756 0.124 0.504
H 0.436 0.770 0.559
H 0.813 0.100 0.386
H 0.696 0.022 0.400
H 0.335 0.448 0.952
H 0.346 0.469 0.002
H 0.363 0.001 0.078
H 0.871 0.017 0.116
H 0.372 0.518 0.118
H 0.880 0.532 0.153
H 0.845 0.969 0.002
H 0.836 0.950 0.956
H 0.356 0.489 0.048
H 0.856 0.989 0.049
H 0.961 0.285 0.603
H 0.855 0.225 0.491
H 0.313 0.583 0.346
H 0.187 0.470 0.334
H 0.262 0.461 0.228
H 0.684 0.968 0.292
H 0.330 0.686 0.451
H 0.541 0.803 0.672
H 0.887 0.046 0.185
H 0.824 0.929 0.909
H 0.432 0.598 0.233
H 0.819 0.079 0.281
H 0.405 0.720 0.659
H 0.848 0.181 0.616
Pb 0.230 0.412 0.872
Pb 0.152 0.349 0.749
Pb 0.655 0.869 0.809
Y has 10 or 12 H at 2.13–2.34 Å; Ti has 6 to 9 H at 1.87–2.26 Å; Pb has 0 or 4 H at 2.66–2.98 Å; H–H contacts of 0.74 Å.
Volume 12.25 Å³/atom. Energy +3.6 meV/atom.
By those neighbours, the Y polyhedra share corners, edges and faces with one another and form sheets; the Ti polyhedra share corners and edges with one another and form sheets; the Pb polyhedra share corners and edges with one another and form isolated groups and sheets. All the bonds between cations and anions together form isolated groups and sheets.

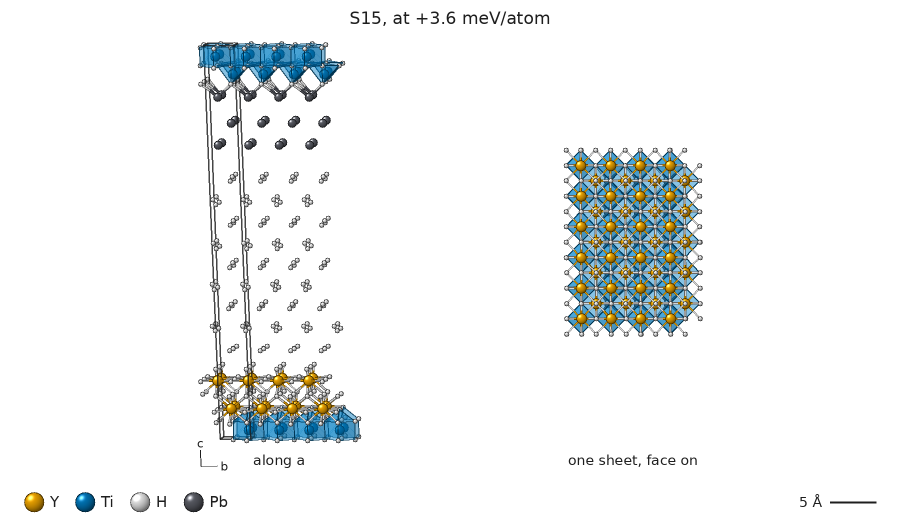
S15, at +3.6 meV/atom, seen along a (left) and as one sheet, face on (right), with its conventional cell outlined. Polyhedra are drawn round Ti.

S16, with 38 atoms in the cell that was calculated:
P1; a 3.237, b 3.347, c 43.014, α 87.9, β 88.4, γ 89.9
Y 0.438 0.119 0.850
Y 0.910 0.586 0.919
Ti 0.356 0.015 0.071
Ti 0.389 0.059 0.976
Ti 0.872 0.537 0.023
H 0.767 0.910 0.447
H 0.775 0.850 0.556
H 0.270 0.381 0.489
H 0.894 0.806 0.435
H 0.386 0.230 0.609
H 0.279 0.343 0.597
H 0.362 0.525 0.050
H 0.381 0.548 0.000
H 0.408 0.084 0.924
H 0.923 0.101 0.886
H 0.422 0.602 0.884
H 0.934 0.618 0.849
H 0.881 0.047 0.000
H 0.865 0.026 0.047
H 0.396 0.570 0.954
H 0.898 0.070 0.953
H 0.378 0.315 0.393
H 0.386 0.267 0.501
H 0.873 0.745 0.650
H 0.767 0.854 0.663
H 0.784 0.792 0.766
H 0.257 0.332 0.702
H 0.881 0.747 0.543
H 0.882 0.850 0.327
H 0.952 0.132 0.817
H 0.849 0.005 0.093
H 0.667 0.659 0.755
H 0.321 0.172 0.713
H 0.783 0.938 0.341
H 0.272 0.423 0.380
Pb 0.364 0.487 0.130
Pb 0.337 0.427 0.252
Pb 0.869 0.950 0.193
Y has 10 or 12 H at 2.13–2.34 Å; Ti has 6 to 9 H at 1.87–2.26 Å; Pb has 0 or 4 H at 2.76–2.87 Å; H–H contacts of 0.74 Å.
Volume 12.25 Å³/atom. Energy +3.7 meV/atom.
By those neighbours, the Y polyhedra share corners, edges and faces with one another and form sheets; the Ti polyhedra share corners and edges with one another and form sheets; the Pb polyhedra share corners and edges with one another and form isolated groups and sheets. All the bonds between cations and anions together form isolated groups and sheets.

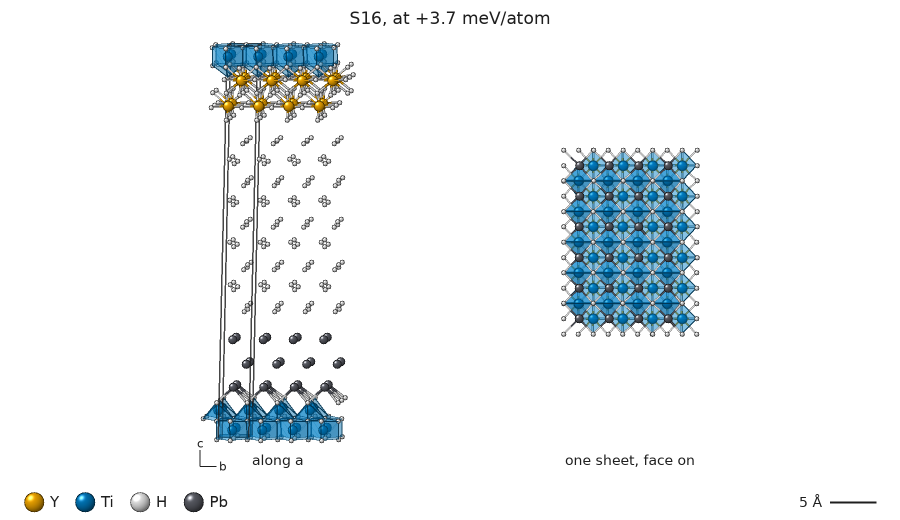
S16, at +3.7 meV/atom, seen along a (left) and as one sheet, face on (right), with its conventional cell outlined. Polyhedra are drawn round Ti.

S17, with 38 atoms in the cell that was calculated:
P1; a 3.316, b 3.321, c 42.026, α 89.6, β 88.8, γ 89.1
Y 0.058 0.288 0.112
Y 0.608 0.806 0.945
Ti 0.124 0.310 0.888
Ti 0.092 0.301 0.005
Ti 0.577 0.795 0.054
H 0.324 0.349 0.580
H 0.379 0.329 0.472
H 0.849 0.839 0.538
H 0.204 0.248 0.593
H 0.795 0.720 0.418
H 0.897 0.836 0.430
H 0.618 0.308 0.908
H 0.098 0.803 0.979
H 0.572 0.294 0.075
H 0.555 0.282 0.143
H 0.563 0.790 0.104
H 0.072 0.794 0.075
H 0.599 0.303 0.979
H 0.110 0.306 0.937
H 0.085 0.799 0.028
H 0.585 0.298 0.028
H 0.689 0.760 0.634
H 0.744 0.729 0.526
H 0.309 0.227 0.375
H 0.396 0.353 0.362
H 0.343 0.362 0.254
H 0.883 0.864 0.321
H 0.266 0.215 0.485
H 0.171 0.288 0.701
H 0.050 0.789 0.144
H 0.118 0.808 0.908
H 0.373 0.246 0.269
H 0.850 0.729 0.308
H 0.264 0.357 0.685
H 0.788 0.861 0.647
Pb 0.636 0.813 0.843
Pb 0.779 0.966 0.188
Pb 0.655 0.817 0.771
Y has 12 H at 2.09–2.40 Å; Ti has 5 to 9 H at 1.85–2.09 Å; Pb has 0 or 2 H at 2.13–2.27 Å; H–H contacts of 0.74 Å.
Volume 12.17 Å³/atom. Energy +3.7 meV/atom.

S18, with 38 atoms in the cell that was calculated:
P1; a 3.272, b 3.361, c 42.008, α 87.9, β 89.1, γ 89.9
Y 0.568 0.928 0.907
Y 0.053 0.395 0.977
Ti 0.531 0.824 0.132
Ti 0.542 0.869 0.034
Ti 0.034 0.347 0.083
H 0.650 0.637 0.382
H 0.626 0.582 0.491
H 0.140 0.113 0.424
H 0.566 0.762 0.369
H 0.010 0.158 0.545
H 0.124 0.061 0.532
H 0.531 0.334 0.109
H 0.539 0.358 0.059
H 0.552 0.892 0.984
H 0.060 0.910 0.945
H 0.560 0.411 0.943
H 0.068 0.428 0.907
H 0.038 0.858 0.059
H 0.034 0.836 0.106
H 0.546 0.379 0.012
H 0.046 0.879 0.012
H 0.104 0.286 0.329
H 0.028 0.211 0.437
H 0.510 0.635 0.586
H 0.621 0.525 0.599
H 0.507 0.571 0.692
H 0.123 0.000 0.639
H 0.517 0.692 0.478
H 0.701 0.806 0.263
H 0.074 0.943 0.875
H 0.027 0.815 0.153
H 0.613 0.474 0.706
H 0.008 0.093 0.653
H 0.621 0.688 0.277
H 0.149 0.162 0.315
Pb 0.225 0.299 0.189
Pb 0.582 0.460 0.835
Pb 0.093 0.984 0.779
Y has 10 or 12 H at 2.10–2.37 Å; Ti has 6 to 9 H at 1.87–2.09 Å; Pb has 0 or 2 H at 2.37 Å; H–H contacts of 0.74 Å.
Volume 12.15 Å³/atom. Energy +4.0 meV/atom.

S19, with 38 atoms in the cell that was calculated:
P1; a 3.238, b 3.345, c 43.220, α 92.0, β 91.4, γ 90.0
Y 0.437 0.175 0.143
Y 0.914 0.645 0.074
Ti 0.364 0.073 0.922
Ti 0.394 0.119 0.017
Ti 0.878 0.596 0.970
H 0.164 0.907 0.553
H 0.133 0.910 0.451
H 0.665 0.425 0.515
H 0.023 0.875 0.566
H 0.539 0.280 0.400
H 0.674 0.380 0.412
H 0.369 0.583 0.944
H 0.386 0.608 0.993
H 0.412 0.142 0.069
H 0.925 0.160 0.107
H 0.425 0.660 0.108
H 0.936 0.674 0.143
H 0.886 0.107 0.993
H 0.871 0.085 0.947
H 0.402 0.629 0.039
H 0.901 0.129 0.040
H 0.534 0.428 0.604
H 0.530 0.355 0.502
H 0.053 0.784 0.358
H 0.182 0.877 0.346
H 0.886 0.806 0.231
H 0.596 0.321 0.301
H 0.031 0.810 0.464
H 0.070 0.945 0.668
H 0.948 0.189 0.175
H 0.857 0.062 0.900
H 0.805 0.674 0.243
H 0.466 0.201 0.290
H 0.207 0.893 0.654
H 0.698 0.411 0.616
Pb 0.438 0.544 0.864
Pb 0.449 0.478 0.742
Pb 0.977 0.999 0.801
Y has 10 or 12 H at 2.14–2.34 Å; Ti has 6 to 9 H at 1.87–2.26 Å; Pb has 0 or 4 H at 2.65–3.00 Å; H–H contacts of 0.74 Å.
Volume 12.31 Å³/atom. Energy +4.1 meV/atom.

S20, with 38 atoms in the cell that was calculated:
P1; a 3.235, b 3.348, c 43.287, α 88.3, β 89.8, γ 90.0
Y 0.557 0.909 0.855
Y 0.054 0.381 0.924
Ti 0.543 0.823 0.076
Ti 0.551 0.859 0.981
Ti 0.047 0.341 0.028
H 0.915 0.645 0.445
H 0.998 0.611 0.548
H 0.449 0.127 0.483
H 0.773 0.669 0.431
H 0.422 0.161 0.599
H 0.557 0.108 0.586
H 0.546 0.331 0.054
H 0.548 0.351 0.005
H 0.553 0.880 0.929
H 0.555 0.395 0.890
H 0.055 0.894 0.892
H 0.056 0.409 0.855
H 0.049 0.850 0.005
H 0.044 0.832 0.051
H 0.552 0.367 0.959
H 0.052 0.868 0.958
H 0.255 0.178 0.394
H 0.309 0.165 0.496
H 0.921 0.641 0.640
H 0.030 0.519 0.652
H 0.108 0.399 0.765
H 0.590 0.000 0.697
H 0.851 0.663 0.535
H 0.749 0.688 0.329
H 0.058 0.923 0.823
H 0.042 0.814 0.098
H 0.069 0.563 0.753
H 0.490 0.129 0.709
H 0.868 0.690 0.343
H 0.380 0.185 0.379
Pb 0.484 0.301 0.134
Pb 0.451 0.255 0.255
Pb 0.947 0.780 0.196
Y has 10 or 12 H at 2.14–2.34 Å; Ti has 6 to 9 H at 1.87–2.25 Å; Pb has 0 or 4 H at 2.70–2.92 Å; H–H contacts of 0.74 Å.
Volume 12.33 Å³/atom. Energy +4.1 meV/atom.

S21, with 38 atoms in the cell that was calculated:
P1; a 3.277, b 3.373, c 41.760, α 92.3, β 90.1, γ 90.0
Y 0.556 0.830 0.908
Y 0.058 0.365 0.978
Ti 0.570 0.943 0.134
Ti 0.560 0.894 0.036
Ti 0.062 0.419 0.085
H 0.638 0.999 0.382
H 0.662 0.069 0.489
H 0.159 0.520 0.422
H 0.625 0.129 0.368
H 0.053 0.713 0.544
H 0.152 0.591 0.531
H 0.565 0.432 0.111
H 0.562 0.406 0.061
H 0.559 0.869 0.986
H 0.058 0.849 0.946
H 0.558 0.349 0.945
H 0.056 0.331 0.909
H 0.061 0.906 0.061
H 0.067 0.930 0.108
H 0.559 0.383 0.014
H 0.059 0.883 0.014
H 0.166 0.606 0.328
H 0.075 0.652 0.435
H 0.550 0.238 0.585
H 0.623 0.114 0.598
H 0.603 0.291 0.693
H 0.029 0.633 0.640
H 0.558 0.180 0.477
H 0.690 0.051 0.263
H 0.056 0.815 0.877
H 0.070 0.954 0.155
H 0.523 0.193 0.707
H 0.101 0.767 0.654
H 0.588 0.958 0.276
H 0.093 0.471 0.315
Pb 0.165 0.471 0.190
Pb 0.552 0.296 0.836
Pb 0.051 0.769 0.780
Y has 10 or 12 H at 2.09–2.37 Å; Ti has 6 to 9 H at 1.86–2.08 Å; Pb has 0 or 2 H at 2.27–2.28 Å; H–H contacts of 0.74 Å.
Volume 12.14 Å³/atom. Energy +4.2 meV/atom.

S24, with 38 atoms in the cell that was calculated:
P1; a 3.238, b 3.345, c 44.500, α 88.0, β 89.6, γ 89.9
Y 0.602 0.029 0.134
Y 0.107 0.559 0.068
Ti 0.621 0.122 0.920
Ti 0.612 0.083 0.012
Ti 0.117 0.602 0.966
H 0.215 0.258 0.561
H 0.231 0.338 0.458
H 0.732 0.790 0.522
H 0.067 0.255 0.574
H 0.602 0.753 0.406
H 0.722 0.861 0.417
H 0.619 0.612 0.941
H 0.615 0.593 0.989
H 0.607 0.061 0.063
H 0.105 0.045 0.099
H 0.604 0.544 0.101
H 0.101 0.529 0.134
H 0.114 0.092 0.989
H 0.118 0.111 0.944
H 0.610 0.574 0.034
H 0.110 0.074 0.034
H 0.569 0.758 0.611
H 0.590 0.724 0.510
H 0.132 0.245 0.367
H 0.245 0.372 0.355
H 0.338 0.493 0.251
H 0.771 0.913 0.316
H 0.093 0.244 0.469
H 0.084 0.256 0.674
H 0.099 0.014 0.166
H 0.123 0.132 0.899
H 0.209 0.358 0.261
H 0.657 0.806 0.304
H 0.201 0.197 0.660
H 0.700 0.710 0.625
Pb 0.644 0.648 0.863
Pb 0.657 0.702 0.745
Pb 0.159 0.176 0.803
Y has 10 or 12 H at 2.14–2.34 Å; Ti has 6 to 9 H at 1.88–2.26 Å; Pb has 0 or 4 H at 2.78–2.84 Å; H–H contacts of 0.74 Å.
Volume 12.68 Å³/atom. Energy +4.4 meV/atom.
By those neighbours, the Y polyhedra share corners, edges and faces with one another and form sheets; the Ti polyhedra share corners and edges with one another and form sheets; the Pb polyhedra share corners and edges with one another and form isolated groups and sheets. All the bonds between cations and anions together form isolated groups and sheets.

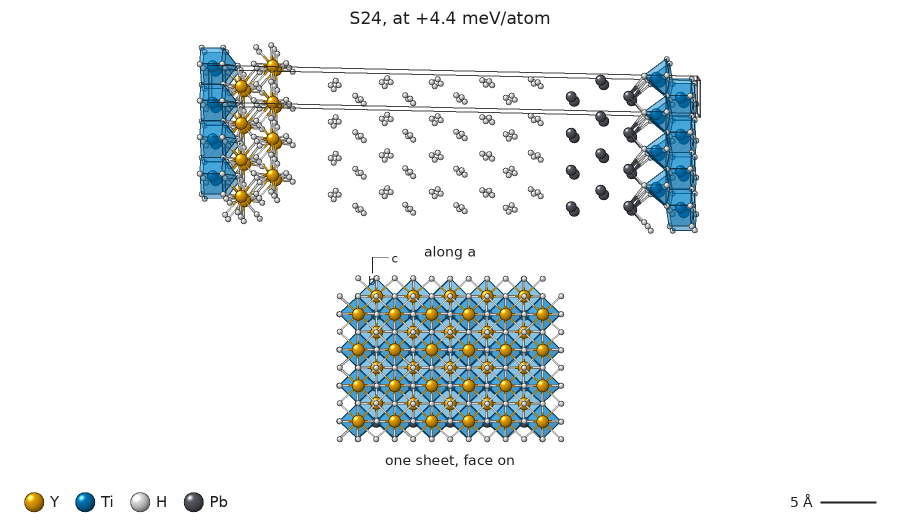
S24, at +4.4 meV/atom, seen along a (above) and as one sheet, face on (below), with its conventional cell outlined. Polyhedra are drawn round Ti.

S27, with 38 atoms in the cell that was calculated:
P1; a 3.236, b 3.344, c 47.156, α 92.0, β 91.3, γ 90.0
Y 0.580 0.176 0.115
Y 0.059 0.646 0.052
Ti 0.513 0.078 0.912
Ti 0.542 0.120 0.999
Ti 0.028 0.599 0.956
H 0.103 0.866 0.569
H 0.057 0.901 0.471
H 0.596 0.362 0.532
H 0.975 0.955 0.581
H 0.390 0.277 0.422
H 0.521 0.382 0.433
H 0.520 0.587 0.932
H 0.535 0.610 0.978
H 0.558 0.144 0.047
H 0.069 0.160 0.081
H 0.570 0.661 0.083
H 0.080 0.676 0.115
H 0.035 0.109 0.977
H 0.021 0.089 0.935
H 0.549 0.630 0.020
H 0.049 0.131 0.020
H 0.482 0.480 0.618
H 0.447 0.410 0.521
H 0.853 0.747 0.384
H 0.967 0.853 0.373
H 0.896 0.803 0.274
H 0.428 0.327 0.334
H 0.927 0.829 0.483
H 0.998 0.007 0.678
H 0.090 0.191 0.144
H 0.007 0.068 0.892
H 0.771 0.684 0.284
H 0.301 0.209 0.324
H 0.104 0.911 0.665
H 0.603 0.390 0.630
Pb 0.540 0.552 0.859
Pb 0.524 0.496 0.747
Pb 0.050 0.020 0.802
Y has 10 or 12 H at 2.14–2.34 Å; Ti has 6 to 9 H at 1.87–2.27 Å; Pb has 0 or 4 H at 2.73–2.90 Å; H–H contacts of 0.74 Å.
Volume 13.42 Å³/atom. Energy +4.7 meV/atom.
By those neighbours, the Y polyhedra share corners, edges and faces with one another and form sheets; the Ti polyhedra share corners and edges with one another and form sheets; the Pb polyhedra share corners and edges with one another and form isolated groups and sheets. All the bonds between cations and anions together form isolated groups and sheets.

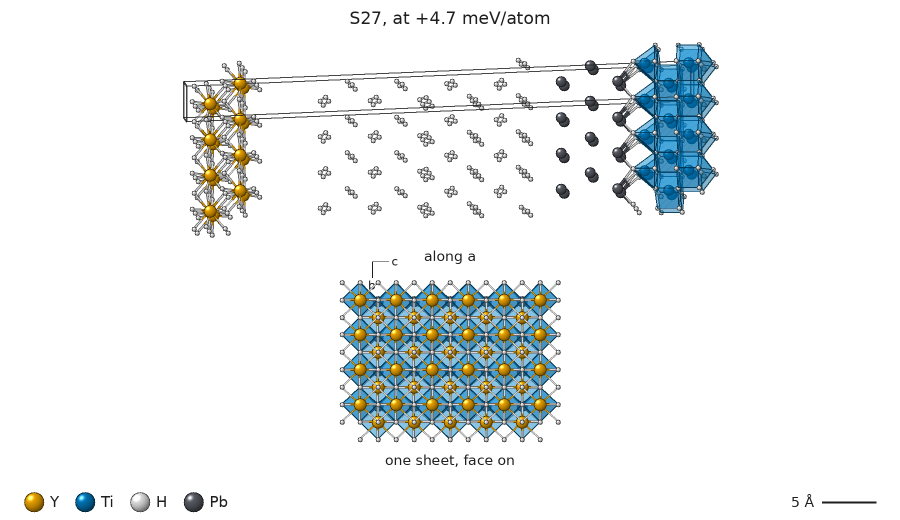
S27, at +4.7 meV/atom, seen along a (above) and as one sheet, face on (below), with its conventional cell outlined. Polyhedra are drawn round Ti.

S28, with 38 atoms in the cell that was calculated:
P1; a 3.236, b 3.345, c 47.105, α 91.8, β 91.5, γ 90.0
Y 0.583 0.899 0.115
Y 0.059 0.370 0.052
Ti 0.508 0.808 0.912
Ti 0.540 0.847 0.999
Ti 0.024 0.328 0.956
H 0.476 0.688 0.568
H 0.432 0.567 0.471
H 0.955 0.157 0.532
H 0.609 0.611 0.579
H 0.045 0.138 0.423
H 0.922 0.048 0.434
H 0.515 0.317 0.932
H 0.532 0.337 0.978
H 0.547 0.356 0.020
H 0.571 0.384 0.083
H 0.070 0.884 0.082
H 0.083 0.399 0.115
H 0.032 0.837 0.977
H 0.016 0.818 0.935
H 0.557 0.868 0.047
H 0.048 0.857 0.020
H 0.122 0.128 0.615
H 0.092 0.105 0.520
H 0.538 0.631 0.384
H 0.414 0.514 0.373
H 0.377 0.462 0.274
H 0.905 0.000 0.335
H 0.576 0.636 0.483
H 0.644 0.662 0.675
H 0.094 0.912 0.144
H 0.000 0.798 0.892
H 0.510 0.587 0.284
H 0.022 0.111 0.324
H 0.525 0.742 0.663
H 0.005 0.223 0.627
Pb 0.542 0.283 0.859
Pb 0.523 0.230 0.747
Pb 0.052 0.755 0.801
Y has 10 or 12 H at 2.14–2.34 Å; Ti has 6 to 9 H at 1.87–2.27 Å; Pb has 0 or 4 H at 2.71–2.92 Å; H–H contacts of 0.74 Å.
Volume 13.41 Å³/atom. Energy +4.8 meV/atom.
By those neighbours, the Y polyhedra share corners, edges and faces with one another and form sheets; the Ti polyhedra share corners and edges with one another and form sheets; the Pb polyhedra share corners and edges with one another and form isolated groups and sheets. All the bonds between cations and anions together form isolated groups and sheets.

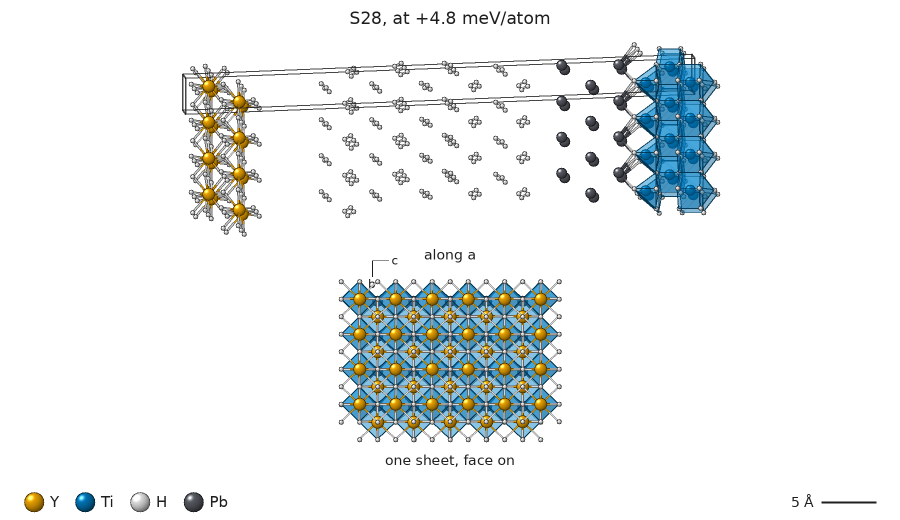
S28, at +4.8 meV/atom, seen along a (above) and as one sheet, face on (below), with its conventional cell outlined. Polyhedra are drawn round Ti.

S178, with 38 atoms in the cell that was calculated:
P1; a 3.361, b 5.312, c 28.315, α 93.2, β 90.4, γ 90.1
Y 0.408 0.058 0.658
Y 0.944 0.308 0.871
Ti 0.437 0.412 0.767
Ti 0.443 0.787 0.852
Ti 0.936 0.933 0.767
H 0.069 0.978 0.398
H 0.999 0.970 0.279
H 0.368 0.950 0.182
H 0.008 0.833 0.081
H 0.482 0.815 0.979
H 0.878 0.914 0.097
H 0.483 0.386 0.260
H 0.852 0.361 0.164
H 0.404 0.547 0.443
H 0.002 0.975 0.423
H 0.938 0.280 0.788
H 0.941 0.943 0.832
H 0.432 0.075 0.738
H 0.514 0.853 0.005
H 0.446 0.079 0.893
H 0.833 0.459 0.360
H 0.338 0.462 0.247
H 0.992 0.429 0.149
H 0.489 0.409 0.054
H 0.017 0.345 0.960
H 0.340 0.309 0.058
H 0.855 0.900 0.293
H 0.520 0.865 0.191
H 0.516 0.433 0.450
H 0.977 0.460 0.340
H 0.437 0.767 0.785
H 0.444 0.534 0.902
H 0.442 0.450 0.831
H 0.889 0.229 0.958
H 0.944 0.717 0.880
Pb 0.176 0.535 0.584
Pb 0.920 0.567 0.690
Pb 0.799 0.023 0.548
Y has 1 or 11 H at 2.17–2.56 Å; Ti has 5 to 8 H at 1.83–2.03 Å; H–H contacts of 0.74–0.75 Å; Ti–Pb contacts of 2.84–2.88 Å.
Volume 13.28 Å³/atom. Energy +25.5 meV/atom.
By those neighbours, the Y polyhedra share faces with one another and form isolated groups and chains; the Ti polyhedra share corners and edges with one another and form sheets; no two Pb share an anion. All the bonds between cations and anions together form isolated groups and sheets.

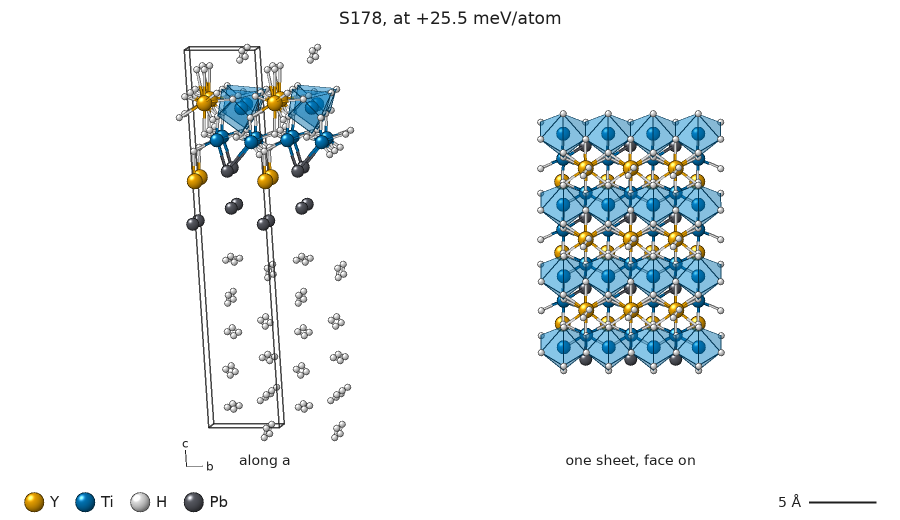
S178, at +25.5 meV/atom, seen along a (left) and as one sheet, face on (right), with its conventional cell outlined. Polyhedra are drawn round Ti where four to nine neighbours enclose it.

S187, with 38 atoms in the cell that was calculated:
P1; a 3.364, b 5.303, c 28.937, α 92.8, β 91.2, γ 90.0
Y 0.049 0.207 0.661
Y 0.564 0.073 0.869
Ti 0.045 0.913 0.767
Ti 0.061 0.585 0.851
Ti 0.547 0.391 0.767
H 0.594 0.127 0.416
H 0.069 0.084 0.294
H 0.666 0.011 0.185
H 0.150 0.089 0.051
H 0.523 0.198 0.955
H 0.007 0.190 0.058
H 0.548 0.658 0.264
H 0.172 0.578 0.171
H 0.945 0.622 0.449
H 0.484 0.199 0.398
H 0.550 0.056 0.788
H 0.557 0.417 0.831
H 0.044 0.234 0.739
H 0.643 0.079 0.957
H 0.069 0.315 0.891
H 0.193 0.679 0.360
H 0.686 0.576 0.251
H 0.006 0.493 0.163
H 0.511 0.599 0.074
H 0.044 0.619 0.000
H 0.647 0.697 0.085
H 0.201 0.156 0.279
H 0.511 0.080 0.172
H 0.056 0.724 0.462
H 0.081 0.592 0.343
H 0.050 0.567 0.785
H 0.068 0.864 0.899
H 0.057 0.910 0.830
H 0.068 0.633 0.974
H 0.565 0.670 0.878
Pb 0.267 0.688 0.589
Pb 0.545 0.715 0.692
Pb 0.632 0.179 0.552
Y has 1 or 11 H at 2.17–2.56 Å; Ti has 5 to 8 H at 1.83–2.03 Å; H–H contacts of 0.74–0.75 Å; Ti–Pb contacts of 2.84–2.88 Å.
Volume 13.57 Å³/atom. Energy +25.9 meV/atom.
By those neighbours, the Y polyhedra share faces with one another and form isolated groups and chains; the Ti polyhedra share corners and edges with one another and form sheets; no two Pb share an anion. All the bonds between cations and anions together form isolated groups and sheets.

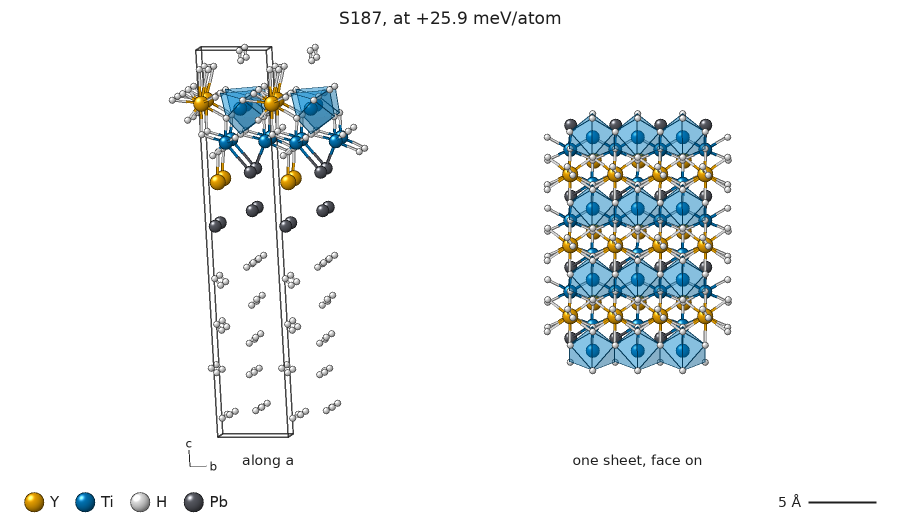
S187, at +25.9 meV/atom, seen along a (left) and as one sheet, face on (right), with its conventional cell outlined. Polyhedra are drawn round Ti where four to nine neighbours enclose it.

The lowest state's formation energy from the elements is -0.162 eV per atom. It lies at +92.6 meV/atom against the lowest mixture of the competing phases that were tried. At 0 K in this potential, Y2Ti3Pb3H30 is unstable against decomposition into YH3, TiH2, Pb and H2. In this potential, at 100, 200, 300 and 450 K Y2Ti3Pb3H30 is unstable, and would split into Pb, TiH2, YH3 and H2 gas; at 600 K it is unstable, and would split into Pb, TiH2, YHPb and H2 gas; at 750 K it is unstable, and would split into TiH2, YHPb, YPb3 and H2 gas; at 900 K it is unstable, and would split into Ti3HPb, Y5Pb4, YPb2 and H2 gas.
